# Bound pairs of defects: CsZnCuF4, polymorph S1

The nominal charges in CsZnCuF4 are Cs +1, Zn +2, Cu +1 and F -1.

Defects of opposite charge attract, and two antisites that undo each other can sit side by side. So the cheapest neutral exchanges or pairs of vacancies were put in one cell and relaxed, the first on its chosen site and the second on the nearest site of its kind. A vacancy near its own interstitial wasn't tried. Such a pair may heal, but where it doesn't it can be much cheaper than the two apart. Such a cell is neutral, but its dipole still meets its images. That is taken away as for two point charges, of the size that the two have when apart, in the static permittivity, and half of it joins the error bar, taken at their nominal charges if those are larger.

The supercell of 56 atoms, the settings of VASP's r²SCAN+rVV10, the formation energy and the crystal's chemical potentials are those of the native point defects. There the perfect cell's energy was −570.0062 eV, and HSE06's band edges gave E_v = 0.279 eV and a gap of 3.13 eV.

## The Cs vacancy with the F vacancy

The two sites are 2.79 Å apart in the perfect crystal. VASP printed this energy after each step of the relaxation, in eV, and then these last iterations.

```
   1 F= -.53413757E+03 E0= -.53413757E+03  d E =-.178023E-32
   1 F= -.53494417E+03 E0= -.53494417E+03  d E =-.534944E+03
   2 F= -.53507186E+03 E0= -.53507186E+03  d E =-.535072E+03
   3 F= -.53514010E+03 E0= -.53514010E+03  d E =-.535140E+03
   4 F= -.53517323E+03 E0= -.53517323E+03  d E =-.535173E+03
   5 F= -.53519165E+03 E0= -.53519165E+03  d E =-.535192E+03
   6 F= -.53520385E+03 E0= -.53520385E+03  d E =-.535204E+03
   7 F= -.53521101E+03 E0= -.53521101E+03  d E =-.535211E+03
   8 F= -.53521221E+03 E0= -.53521221E+03  d E =-.535212E+03
   9 F= -.53520521E+03 E0= -.53520521E+03  d E =-.535205E+03
  10 F= -.53521249E+03 E0= -.53521249E+03  d E =-.535212E+03
  11 F= -.53521549E+03 E0= -.53521549E+03  d E =-.535215E+03
   1 F= -.53521523E+03 E0= -.53521523E+03  d E =-.189367E-31
   1 F= -.53498751E+03 E0= -.53498751E+03  d E =-.586084E-26
   1 F= -.53521457E+03 E0= -.53521457E+03  d E =-.126368E-32

       N       E                     dE             d eps       ncg     rms          rms(c)
...
DAV:  16    -0.535213996701E+03   -0.79012E-03   -0.41947E-03   688   0.371E-01    0.631E-02
DAV:  17    -0.535214145088E+03   -0.14839E-03   -0.62689E-04   472   0.183E-01    0.499E-02
DAV:  18    -0.535214277593E+03   -0.13250E-03   -0.22504E-04   296   0.138E-01    0.357E-02
DAV:  19    -0.535214469779E+03   -0.19219E-03   -0.25190E-04   304   0.122E-01    0.202E-02
DAV:  20    -0.535214578448E+03   -0.10867E-03   -0.34401E-04   368   0.981E-02    0.324E-02
DAV:  21    -0.535214568212E+03    0.10236E-04   -0.12396E-04   280   0.499E-02
   1 F= -.53521457E+03 E0= -.53521457E+03  d E =-.126368E-32

  free  energy   TOTEN  =      -535.21456821 eV
  energy  without entropy=     -535.21456821  energy(sigma->0) =     -535.21456821
```

With the other k-point the same atoms gave this.

```
   1 F= -.53522012E+03 E0= -.53522012E+03  d E =-.382967E-21
```

Among the native defects, the two relaxed states gave these values.

| State | E_defect − E_perfect (eV) | Far atoms' constant (V) | E_corr (eV) | E_f against the pure elements, at E_F = 0 (eV) |
|---|---|---|---|---|
| Cs vacancy at −1 | 29.281 | 0.136 | 0.448 | 4.89 |
| F vacancy at +1 | 5.088 | 0.096 | 0.217 | 2.73 |

The pair's cell lies −535.2146 − (−570.0062) = 34.792 eV from the perfect one, and its largest force ended at 0.036 eV/Å. The relaxation and the second sampling of k took 15 min of wall time on 16 CPU cores. Far apart the two are cheapest at charges −1 and +1, where they cost (29.281) + (0.448) + (5.088) + (0.217) = 35.034 eV, counting each one's difference and its correction. Two such point charges attract by 0.739 eV among their images and by 0.698 eV alone, so +0.040 eV is added to the pair's cell. Their binding energy is 35.034 − (34.832) = 0.20 ± 0.15 eV, where a positive value means that they attract. The error bar covers the k-points, the corrections and the three relaxations, and leaves out strain between images and the functional. With the removed atoms returned to their reservoirs, the pair costs 1.28 eV when fixed by the rival phases.

## The Cu vacancy with the F vacancy

The two sites are 1.83 Å apart in the perfect crystal. VASP printed this energy after each step of the relaxation, in eV, and then these last iterations.

```
   1 F= -.55245831E+03 E0= -.55245831E+03  d E =-.335265E-20
   1 F= -.55292805E+03 E0= -.55292805E+03  d E =-.552928E+03
   2 F= -.55305737E+03 E0= -.55305737E+03  d E =-.553057E+03
   3 F= -.55310714E+03 E0= -.55310714E+03  d E =-.553107E+03
   4 F= -.55312261E+03 E0= -.55312261E+03  d E =-.553123E+03
   5 F= -.55313353E+03 E0= -.55313353E+03  d E =-.553134E+03
   6 F= -.55314143E+03 E0= -.55314143E+03  d E =-.553141E+03
   7 F= -.55314692E+03 E0= -.55314692E+03  d E =-.553147E+03
   8 F= -.55315217E+03 E0= -.55315217E+03  d E =-.553152E+03
   9 F= -.55315705E+03 E0= -.55315705E+03  d E =-.553157E+03
  10 F= -.55316012E+03 E0= -.55316012E+03  d E =-.553160E+03
  11 F= -.55316125E+03 E0= -.55316125E+03  d E =-.553161E+03
   1 F= -.55316205E+03 E0= -.55316205E+03  d E =-.180849E-13

       N       E                     dE             d eps       ncg     rms          rms(c)
...
DAV:   6    -0.553162584388E+03    0.41786E-03   -0.53263E-03   696   0.587E-01    0.149E-01
DAV:   7    -0.553162261298E+03    0.32309E-03   -0.34487E-03   840   0.497E-01    0.802E-02
DAV:   8    -0.553162146972E+03    0.11433E-03   -0.90927E-04   528   0.277E-01    0.873E-02
DAV:   9    -0.553161995250E+03    0.15172E-03   -0.68626E-04   464   0.196E-01    0.639E-02
DAV:  10    -0.553162032463E+03   -0.37213E-04   -0.18317E-03   664   0.207E-01    0.499E-02
DAV:  11    -0.553162052196E+03   -0.19733E-04   -0.28011E-04   328   0.872E-02
   1 F= -.55316205E+03 E0= -.55316205E+03  d E =-.180849E-13

  free  energy   TOTEN  =      -553.16205220 eV
  energy  without entropy=     -553.16205220  energy(sigma->0) =     -553.16205220
```

With the other k-point the same atoms gave this.

```
   1 F= -.55316088E+03 E0= -.55316088E+03  d E =-.556975E-26
```

Among the native defects, the two relaxed states gave these values.

| State | E_defect − E_perfect (eV) | Far atoms' constant (V) | E_corr (eV) | E_f against the pure elements, at E_F = 0 (eV) |
|---|---|---|---|---|
| Cu vacancy at −1 | 11.853 | 0.164 | 0.477 | 1.52 |
| F vacancy at +1 | 5.088 | 0.096 | 0.217 | 2.73 |

The pair's cell lies −553.1621 − (−570.0062) = 16.844 eV from the perfect one, and its largest force ended at 0.022 eV/Å. The relaxation and the second sampling of k took 14 min of wall time on 16 CPU cores. Far apart the two are cheapest at charges −1 and +1, where they cost (11.853) + (0.477) + (5.088) + (0.217) = 17.634 eV, counting each one's difference and its correction. Two such point charges attract by 1.070 eV among their images and by 1.049 eV alone, so +0.022 eV is added to the pair's cell. Their binding energy is 17.634 − (16.866) = 0.77 ± 0.10 eV, where a positive value means that they attract. The error bar covers the k-points, the corrections and the three relaxations, and leaves out strain between images and the functional. With the removed atoms returned to their reservoirs, the pair costs 0.92 eV when fixed by the rival phases.

## The Cs-on-Cu antisite with the Cu-on-Cs antisite

The two sites are 3.68 Å apart in the perfect crystal. VASP printed this energy after each step of the relaxation, in eV, and then these last iterations.

```
   1 F= -.55742779E+03 E0= -.55742779E+03  d E =-.214513E-23
   1 F= -.56293663E+03 E0= -.56293663E+03  d E =-.562937E+03
   2 F= -.56549160E+03 E0= -.56549160E+03  d E =-.565492E+03
   3 F= -.56659358E+03 E0= -.56659358E+03  d E =-.566594E+03
   4 F= -.56713846E+03 E0= -.56713846E+03  d E =-.567138E+03
   5 F= -.56748567E+03 E0= -.56748567E+03  d E =-.567486E+03
   6 F= -.56769830E+03 E0= -.56769830E+03  d E =-.567698E+03
   7 F= -.56780256E+03 E0= -.56780256E+03  d E =-.567803E+03
   8 F= -.56785430E+03 E0= -.56785430E+03  d E =-.567854E+03
   9 F= -.56790421E+03 E0= -.56790421E+03  d E =-.567904E+03
  10 F= -.56793179E+03 E0= -.56793179E+03  d E =-.567932E+03
  11 F= -.56794444E+03 E0= -.56794444E+03  d E =-.567944E+03
  12 F= -.56794905E+03 E0= -.56794905E+03  d E =-.567949E+03
  13 F= -.56795278E+03 E0= -.56795278E+03  d E =-.567953E+03
  14 F= -.56795739E+03 E0= -.56795739E+03  d E =-.567957E+03
  15 F= -.56795293E+03 E0= -.56795293E+03  d E =-.567953E+03
  16 F= -.56796524E+03 E0= -.56796524E+03  d E =-.567965E+03
  17 F= -.56796639E+03 E0= -.56796639E+03  d E =-.567966E+03
  18 F= -.56796608E+03 E0= -.56796608E+03  d E =-.567966E+03
   1 F= -.56796836E+03 E0= -.56796836E+03  d E =-.149055E-11

       N       E                     dE             d eps       ncg     rms          rms(c)
...
DAV:   4    -0.567968012624E+03    0.15517E-01   -0.42162E-01   800   0.492E+00    0.606E-01
DAV:   5    -0.567970607774E+03   -0.25951E-02   -0.94062E-02   736   0.254E+00    0.446E-01
DAV:   6    -0.567969152229E+03    0.14555E-02   -0.14622E-02   736   0.102E+00    0.266E-01
DAV:   7    -0.567968644661E+03    0.50757E-03   -0.44011E-03   848   0.582E-01    0.135E-01
DAV:   8    -0.567968434819E+03    0.20984E-03   -0.12672E-03   560   0.377E-01    0.770E-02
DAV:   9    -0.567968357769E+03    0.77050E-04   -0.52750E-04   408   0.279E-01
   1 F= -.56796836E+03 E0= -.56796836E+03  d E =-.149055E-11

  free  energy   TOTEN  =      -567.96835777 eV
  energy  without entropy=     -567.96835777  energy(sigma->0) =     -567.96835777
```

With the other k-point the same atoms gave this.

```
   1 F= -.56797140E+03 E0= -.56797140E+03  d E =-.418456E-11
```

Among the native defects, the two relaxed states gave these values.

| State | E_defect − E_perfect (eV) | Far atoms' constant (V) | E_corr (eV) | E_f against the pure elements, at E_F = 0 (eV) |
|---|---|---|---|---|
| Cs-on-Cu antisite at 0 | −16.718 | 0.000 | 0.000 | −2.69 |
| Cu-on-Cs antisite at 0 | 19.003 | 0.000 | 0.000 | 4.97 |

The pair's cell lies −567.9684 − (−570.0062) = 2.038 eV from the perfect one, and its largest force ended at 0.044 eV/Å. The relaxation and the second sampling of k took 17 min of wall time on 16 CPU cores. Far apart the two are cheapest at charges 0 and 0, where they cost (−16.718) + (0.000) + (19.003) + (0.000) = 2.285 eV, counting each one's difference and its correction. Their binding energy is 2.285 − (2.038) = 0.25 ± 0.02 eV, where a positive value means that they attract. The error bar covers the k-points, the corrections and the three relaxations, and leaves out strain between images and the functional. An exchange adds and removes nothing, so the pair costs 2.04 eV under any conditions.

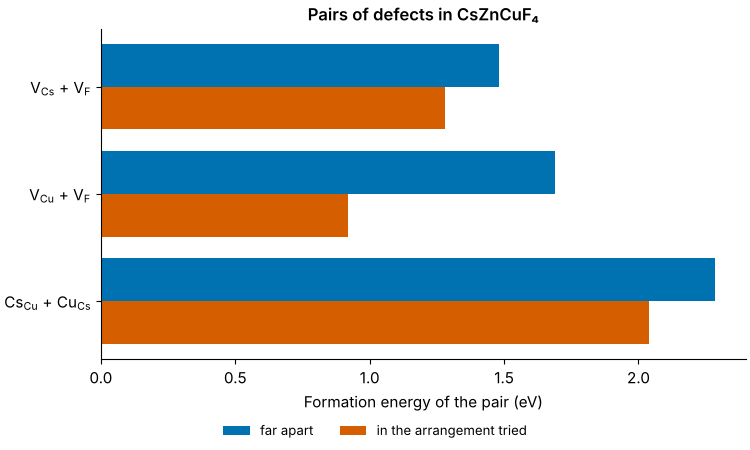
Each neutral pair's formation energy with its two defects far apart, and with the second on the nearest site of its kind to the first one's chosen site, which needn't be the closest pair in the crystal. The difference is their binding energy. A subscript is the site.

One arrangement of each pair was tried: the first defect on its chosen site, and the second on the nearest to that, which needn't be its own best. Another may bind more strongly.
